# Phonon polaritons: Li5H2NO2, polymorph S26

The nominal charges in Li5H2NO2 are Li +1, H +1, N -3 and O -2.

The modes are from r²SCAN+rVV10, and the response to a field from r²SCAN, in our DFT code.

Light and a polar vibration of the same frequency mix into a phonon polariton. Its wave vector is k = 2πν√ε(ν), where ε(ν) is ε∞ plus each mode's S/(ν₀² − ν²). The strengths S follow from the Born charges and the modes, and are printed in the log of the infrared spectrum.

With ε∞ of 2.720, 2.767 and 2.759 along x, y and z, and without damping, these give the following. A dash marks a negative permittivity, at which no wave travels. Only the diagonal is used, which is approximate in a crystal of this low symmetry.

| cm⁻¹ | ε xx | ε yy | ε zz | k/2π along x, y, z's fields (cm⁻¹) |
| --- | --- | --- | --- | --- |
| 55.4 | 7.82 | 8.19 | 6.66 | 155 159 143 |
| 110.4 | 9.32 | 8.23 | 6.92 | 337 317 291 |
| 165.4 | 8.36 | 9.62 | 7.84 | 478 513 463 |
| 220.4 | -7.94 | 7.33 | 10.13 | – 597 701 |
| 275.4 | 10.41 | 12.50 | 8.19 | 889 974 788 |
| 330.4 | 1.41 | 40.47 | 11.67 | 393 2102 1129 |
| 385.4 | 36.97 | 18.62 | 8.95 | 2343 1663 1153 |
| 440.4 | 48.72 | 58.93 | 8.38 | 3074 3381 1275 |
| 495.4 | -10.29 | 3.16 | 2.84 | – 880 835 |
| 550.4 | -7.34 | -10.63 | -3.62 | – – – |
| 605.4 | 1.20 | -1.84 | -2.22 | 663 – – |
| 660.4 | -0.47 | 0.19 | -3.07 | – 290 – |
| 715.4 | 0.81 | 0.93 | -0.12 | 643 690 – |
| 770.4 | 0.72 | 0.60 | 0.69 | 654 597 639 |
| 825.4 | 1.11 | 0.94 | 1.20 | 871 801 903 |
| 880.4 | 1.39 | 1.27 | 1.40 | 1037 994 1041 |
| 935.4 | 1.59 | 1.51 | 1.63 | 1180 1148 1193 |
| 990.4 | 1.75 | 1.68 | 1.79 | 1309 1285 1326 |
| 1045.4 | 1.87 | 1.82 | 1.92 | 1430 1411 1450 |
| 1100.4 | 1.97 | 1.93 | 2.03 | 1546 1530 1568 |
| 1155.4 | 2.06 | 2.03 | 2.12 | 1657 1645 1681 |
| 1210.4 | 2.13 | 2.11 | 2.19 | 1766 1756 1792 |
| 1265.4 | 2.19 | 2.17 | 2.26 | 1873 1865 1900 |
| 1320.4 | 2.24 | 2.23 | 2.31 | 1978 1971 2008 |
| 1375.4 | 2.30 | 2.28 | 2.36 | 2084 2077 2115 |
| 1430.4 | 2.35 | 2.33 | 2.42 | 2194 2182 2225 |
| 1485.4 | 2.57 | 2.41 | 2.49 | 2381 2308 2345 |
| 1540.4 | 2.32 | 2.39 | 2.83 | 2348 2380 2590 |
| 1595.4 | 2.34 | 2.35 | 2.79 | 2439 2445 2663 |
| 1650.4 | 2.39 | 2.42 | 2.27 | 2554 2566 2485 |
| 1705.4 | 2.42 | 2.45 | 2.40 | 2655 2668 2643 |
| 1760.4 | 2.45 | 2.47 | 2.45 | 2753 2767 2755 |
| 1815.4 | 2.46 | 2.49 | 2.48 | 2850 2865 2859 |
| 1870.4 | 2.48 | 2.51 | 2.50 | 2947 2962 2959 |
| 1925.4 | 2.50 | 2.52 | 2.52 | 3042 3059 3058 |
| 1980.4 | 2.51 | 2.54 | 2.54 | 3138 3155 3155 |
| 2035.4 | 2.52 | 2.55 | 2.55 | 3233 3251 3252 |
| 2090.4 | 2.53 | 2.56 | 2.57 | 3327 3347 3348 |
| 2145.4 | 2.54 | 2.57 | 2.58 | 3422 3442 3444 |
| 2200.4 | 2.55 | 2.58 | 2.59 | 3516 3538 3539 |
| 2255.4 | 2.56 | 2.59 | 2.60 | 3610 3633 3634 |
| 2310.4 | 2.57 | 2.60 | 2.60 | 3704 3727 3729 |
| 2365.4 | 2.58 | 2.61 | 2.61 | 3797 3822 3823 |
| 2420.4 | 2.58 | 2.62 | 2.62 | 3891 3916 3918 |
| 2475.4 | 2.59 | 2.63 | 2.63 | 3984 4011 4012 |
| 2530.4 | 2.60 | 2.63 | 2.63 | 4077 4105 4106 |
| 2585.4 | 2.60 | 2.64 | 2.64 | 4170 4199 4200 |
| 2640.4 | 2.61 | 2.64 | 2.64 | 4263 4293 4293 |
| 2695.4 | 2.61 | 2.65 | 2.65 | 4356 4387 4387 |
| 2750.4 | 2.62 | 2.65 | 2.65 | 4449 4480 4481 |
| 2805.4 | 2.62 | 2.66 | 2.66 | 4542 4574 4574 |
| 2860.4 | 2.63 | 2.66 | 2.66 | 4634 4668 4668 |
| 2915.4 | 2.63 | 2.67 | 2.67 | 4727 4761 4761 |
| 2970.4 | 2.63 | 2.67 | 2.67 | 4820 4855 4854 |
| 3025.4 | 2.64 | 2.67 | 2.67 | 4912 4948 4948 |
| 3080.4 | 2.64 | 2.68 | 2.68 | 5005 5042 5041 |
| 3135.4 | 2.64 | 2.68 | 2.68 | 5098 5135 5134 |
| 3190.4 | 2.65 | 2.69 | 2.69 | 5191 5229 5228 |
| 3245.4 | 2.65 | 2.69 | 2.69 | 5284 5323 5322 |
| 3300.4 | 2.66 | 2.70 | 2.69 | 5379 5419 5418 |
| 3355.4 | 2.67 | 2.71 | 2.71 | 5478 5519 5521 |
| 3410.4 | 2.74 | 2.80 | 2.73 | 5642 5704 5634 |
| 3465.4 | 2.61 | 2.68 | 2.62 | 5601 5671 5612 |
| 3520.4 | 2.65 | 2.68 | 2.68 | 5728 5767 5767 |
| 3575.4 | 2.65 | 2.69 | 2.69 | 5817 5865 5864 |
| 3630.4 | 2.65 | 2.70 | 2.69 | 5914 5961 5959 |
| 3685.4 | 2.66 | 2.70 | 2.70 | 6007 6055 6052 |
| 3740.4 | 2.66 | 2.70 | 2.70 | 6100 6149 6145 |
| 3795.4 | 2.66 | 2.70 | 2.70 | 6192 6242 6238 |
| 3850.4 | 2.66 | 2.71 | 2.70 | 6285 6335 6331 |
| 3905.4 | 2.67 | 2.71 | 2.71 | 6377 6428 6423 |
| 3960.4 | 2.67 | 2.71 | 2.71 | 6469 6520 6516 |
| 4015.4 | 2.67 | 2.71 | 2.71 | 6560 6613 6608 |
| 4070.4 | 2.67 | 2.71 | 2.71 | 6652 6706 6701 |
| 4125.4 | 2.67 | 2.72 | 2.71 | 6744 6798 6793 |
| 4180.4 | 2.67 | 2.72 | 2.71 | 6835 6891 6885 |
| 4235.4 | 2.67 | 2.72 | 2.71 | 6927 6983 6977 |
| 4290.4 | 2.68 | 2.72 | 2.72 | 7019 7075 7070 |
| 4345.4 | 2.68 | 2.72 | 2.72 | 7110 7168 7162 |
| 4400.4 | 2.68 | 2.72 | 2.72 | 7202 7260 7254 |

Where some of the whole tensor's principal values are negative and others positive the crystal is hyperbolic, and guides light on cones. These are the ranges over which the number of negative values stays the same, leaving out those narrower than 3 cm⁻¹:

| From (cm⁻¹) | To (cm⁻¹) | Signs |
| --- | --- | --- |
| 446 | 450 | one principal value negative |
| 474 | 480 | two negative |
| 493 | 497 | two negative |
| 500 | 509 | two negative |
| 510 | 515 | all three negative |
| 516 | 521 | all three negative |
| 525 | 531 | all three negative |
| 532 | 537 | two negative |
| 540 | 546 | two negative |
| 546 | 551 | all three negative |
| 557 | 562 | two negative |
| 568 | 584 | all three negative |
| 585 | 590 | all three negative |
| 596 | 601 | all three negative |
| 604 | 607 | two negative |
| 608 | 614 | all three negative |
| 615 | 628 | all three negative |
| 634 | 639 | all three negative |
| 640 | 646 | two negative |
| 647 | 651 | all three negative |
| 651 | 656 | two negative |
| 662 | 678 | all three negative |
| 684 | 689 | all three negative |
| 689 | 696 | two negative |
| 697 | 701 | one principal value negative |
| 714 | 718 | one principal value negative |
| 720 | 724 | one principal value negative |
| 725 | 732 | one principal value negative |
| 734 | 739 | one principal value negative |

A flat face binds a surface polariton near where ε rises through −1, and a small sphere resonates where it rises through −2. Taking each axis as if it were isotropic, and leaving out crossings that lie within 1 cm⁻¹ of a mode with strength along that axis:

| Axis | ε = −1 (cm⁻¹) | ε = −2 (cm⁻¹) |
| --- | --- | --- |
| x | 118, 291, 308, 389, 419, 446, 453, 464, 523, 530, 584, 601, 627, 649, 721 | 117, 308, 388, 419, 446, 453, 464, 523, 529, 590, 620, 631 |
| y | 180, 322, 337, 347, 352, 374, 452, 464, 495, 537, 606, 650, 667, 723 | 315, 337, 347, 351, 373, 452, 495, 536, 590, 605, 624, 631, 663, 721 |
| z | 369, 381, 436, 440, 447, 452, 458, 469, 487, 495, 500, 522, 537, 554, 557, 613, 625, 635, 649, 672, 683, 685, 704, 1553 | 369, 436, 440, 446, 452, 458, 469, 487, 494, 500, 522, 537, 601, 607, 617, 648, 661, 666, 681, 703 |

With a break of under 0.5 cm⁻¹ taken as none, the widest band in which ε is under −1 is 555.8–583.5 cm⁻¹ along x, 497.4–537.3 cm⁻¹ along y and 562.2–591.9 cm⁻¹ along z. Such a band can end within 1 cm⁻¹ of a mode, and so at a crossing that the table leaves out.

Along x the end at 583.5 cm⁻¹ is only a weak mode's break. With breaks of under 2 cm⁻¹ passed over, as a little damping would close them, the band goes on to 601 cm⁻¹.

Along z the end at 591.9 cm⁻¹ is only a weak mode's break. With breaks of under 2 cm⁻¹ passed over, as a little damping would close them, the band goes on to 624.6 cm⁻¹.

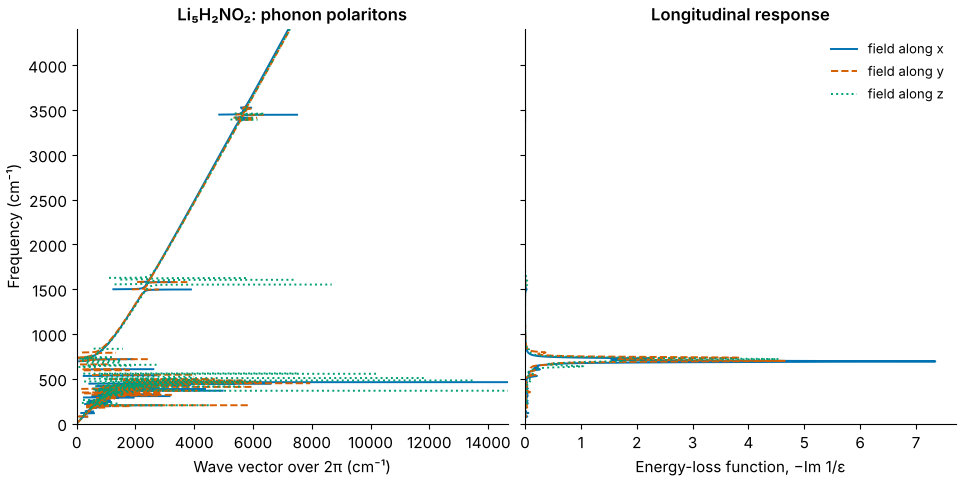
Left: the dispersion of light in polymorph S26 of Li5H2NO2, without damping, for a field along each Cartesian axis. No wave travels where a curve is missing. Right: the energy-loss function with the assumed widths, which peaks at the longitudinal frequencies.

The widest ranges over which it is hyperbolic without a break, on a grid with steps of 0.73 cm⁻¹, are 689–718, 442–466 and 720–739 cm⁻¹.
